# The orderings of SrSn3PbTe9 on framework F1

The nominal charges in SrSn3PbTe9 are Sr +2, Sn +4, Pb +4 and Te -2. This lists ways in which its elements can be arranged on one framework, each relaxed, atoms and cell together. These energies come from a learned interatomic potential, not from DFT, and are for static structures at zero pressure.

Framework F1 was taken from state S1. In its cell of 56 atoms, Sr, Sn and Pb share sites, which gives 8817900 arrangements. With the shared sites taken as alike it has space group Cm, and 2 symmetry operations map the cell on itself. 3727 distinct ones were relaxed. A lattice cluster expansion proposed most of them, by importance sampling, but every energy is the potential's own. In 2 the atoms left the framework as they relaxed.

The mean cell, in Å and degrees: a 8.951, b 10.013, c 22.389, α 89.9, β 90.0, γ 116.6
Its other atoms, in fractional coordinates:
Te 0.174 0.349 0.759
Te 0.797 0.092 0.183
Te 0.163 0.327 0.488
Te 0.801 0.100 0.900
Te 0.052 0.102 0.336
Te 0.171 0.344 0.615
Te 0.176 0.350 0.047
Te 0.796 0.093 0.613
Te 0.924 0.363 0.336
Te 0.424 0.850 0.759
Te 0.048 0.591 0.183
Te 0.413 0.827 0.488
Te 0.049 0.599 0.901
Te 0.309 0.618 0.337
Te 0.421 0.843 0.615
Te 0.425 0.852 0.048
Te 0.047 0.593 0.613
Te 0.176 0.863 0.337
Te 0.673 0.350 0.761
Te 0.296 0.091 0.182
Te 0.663 0.328 0.488
Te 0.298 0.100 0.901
Te 0.563 0.126 0.337
Te 0.671 0.343 0.614
Te 0.675 0.351 0.050
Te 0.295 0.092 0.613
Te 0.439 0.364 0.337
Te 0.923 0.850 0.761
Te 0.544 0.591 0.183
Te 0.914 0.829 0.488
Te 0.550 0.599 0.900
Te 0.805 0.611 0.336
Te 0.922 0.845 0.614
Te 0.926 0.850 0.049
Te 0.545 0.592 0.613
Te 0.687 0.861 0.337
The shared sites:
1 0.159 0.312 0.213
2 0.801 0.099 0.050
3 0.798 0.097 0.762
4 0.174 0.349 0.907
5 0.774 0.055 0.457
6 0.410 0.820 0.211
7 0.053 0.599 0.050
8 0.049 0.597 0.761
9 0.425 0.850 0.907
10 0.027 0.554 0.458
11 0.666 0.328 0.194
12 0.299 0.100 0.050
13 0.297 0.097 0.762
14 0.674 0.348 0.904
15 0.278 0.055 0.459
16 0.913 0.823 0.195
17 0.547 0.600 0.050
18 0.546 0.597 0.762
19 0.924 0.847 0.903
20 0.524 0.556 0.459

Each line gives the elements on the shared sites in that order, the space group before relaxing if it isn't P1, the number of arrangements that symmetry makes the same as this one, the relaxed volume in Å³/atom, and the energy in meV per atom above the lowest state of SrSn3PbTe9 that the search found. These are the 100 lowest of the 3727, in no order.

Sr Sn Sn Sn Pb Sr Sn Sn Sn Pb Sr Sn Sn Sn Pb Sr Sn Sn Sn Pb, Cm, ×1, 31.59, +1.8
Pb Sn Pb Sn Sr Sn Sn Sn Pb Sr Sn Sn Sn Sn Sr Pb Sn Sn Sn Sr, ×2, 31.60, +3.5
Pb Sn Sn Sn Sr Pb Sn Pb Pb Sr Sn Sn Sn Sn Sr Sn Sn Sn Sn Sr, ×2, 31.58, +3.6
Pb Sn Sn Sn Sr Sn Sn Sn Pb Sr Pb Sn Sn Sn Sr Pb Sn Sn Sn Sr, Cm, ×1, 31.57, +3.0
Sr Sn Pb Pb Sn Sr Sn Sn Sn Sn Sr Sn Sn Sn Pb Sr Sn Sn Sn Pb, ×2, 31.66, +3.5
Pb Sn Sn Sn Sr Pb Sn Sn Sn Sr Pb Sn Sn Sn Sr Sn Sn Sn Pb Sr, Cm, ×1, 31.57, +3.0
Pb Sn Sn Pb Sr Pb Sn Sn Sn Sr Sn Sn Pb Sn Sr Sn Sn Sn Sn Sr, ×2, 31.59, +3.6
Sr Sn Sn Sn Pb Sr Sn Sn Sn Sn Sr Sn Pb Sn Pb Sr Sn Sn Sn Pb, ×2, 31.61, +2.5
Pb Sn Sn Sn Sr Pb Sn Sn Sn Sr Pb Sn Sn Pb Sr Sn Sn Sn Sn Sr, Cm, ×1, 31.57, +3.1
Sr Sn Sn Sn Sn Sr Sn Sn Sn Pb Sr Sn Sn Pb Pb Sr Sn Sn Sn Pb, ×2, 31.63, +2.5
Pb Sn Pb Pb Sr Sn Sn Sn Sn Sr Sn Sn Sn Sn Sr Pb Sn Sn Sn Sr, ×2, 31.61, +3.6
Pb Sn Sn Pb Sr Pb Sn Pb Sn Sr Sn Sn Sn Sn Sr Sn Sn Sn Sn Sr, ×2, 31.58, +3.6
Pb Sn Sn Pb Sr Sn Sn Sn Sn Sr Pb Sn Sn Sn Sr Pb Sn Sn Sn Sr, Cm, ×1, 31.57, +3.4
Pb Sn Sn Sn Sr Sn Sn Sn Sn Sr Sn Sn Pb Pb Sr Pb Sn Sn Sn Sr, ×2, 31.60, +3.5
Pb Sn Sn Sn Sr Pb Sn Sn Sn Sr Pb Sn Sn Sn Sr Sn Sn Pb Sn Sr, ×2, 31.57, +3.3
Sr Sn Sn Sn Pb Sr Sn Pb Sn Sn Sr Sn Sn Sn Pb Sr Sn Sn Sn Pb, ×2, 31.63, +2.5
Sr Sn Sn Sn Sn Sr Sn Pb Sn Sn Sr Sn Sn Sn Pb Sr Sn Sn Pb Pb, ×2, 31.66, +3.5
Sr Sn Sn Sn Sn Sr Sn Sn Sn Pb Sr Sn Sn Sn Pb Sr Sn Pb Sn Pb, ×2, 31.62, +2.5
Sr Sn Pb Sn Sn Sr Sn Sn Pb Sn Sr Sn Sn Sn Pb Sr Sn Sn Sn Pb, ×2, 31.66, +3.5
Sr Sn Sn Sn Pb Sr Sn Sn Sn Pb Sr Sn Sn Pb Sn Sr Sn Pb Sn Sn, ×2, 31.66, +3.5
Sn Sn Pb Pb Sr Pb Sn Sn Sn Sr Pb Sn Sn Sn Sr Sn Sn Sn Sn Sr, ×2, 31.60, +3.5
Sr Sn Sn Sn Pb Sr Sn Sn Sn Sn Sr Sn Sn Sn Sn Sr Sn Pb Pb Pb, ×2, 31.66, +3.6
Sr Sn Sn Sn Sn Sr Sn Pb Sn Pb Sr Sn Sn Pb Pb Sr Sn Sn Sn Sn, ×2, 31.65, +3.6
Sn Sn Sn Sn Sr Pb Sn Sn Sn Sr Pb Sn Pb Sn Sr Pb Sn Sn Sn Sr, ×2, 31.59, +3.5
Pb Sn Sn Sn Sr Sn Sn Sn Sn Sr Pb Sn Sn Pb Sr Pb Sn Sn Sn Sr, Cm, ×1, 31.58, +3.3
Pb Sn Sn Sn Sr Pb Sn Pb Sn Sr Sn Sn Sn Pb Sr Sn Sn Sn Sn Sr, ×2, 31.59, +3.5
Sn Sn Pb Sn Sr Pb Sn Sn Sn Sr Pb Sn Sn Sn Sr Sn Sn Sn Pb Sr, ×2, 31.60, +3.5
Sr Sn Sn Sn Sn Sr Sn Sn Pb Pb Sr Sn Pb Sn Pb Sr Sn Sn Sn Sn, ×2, 31.66, +3.6
Sn Sn Sn Sn Sr Sn Sn Pb Sn Sr Pb Sn Sn Sn Sr Pb Sn Sn Pb Sr, ×2, 31.59, +3.5
Pb Sn Pb Sn Sr Pb Sn Sn Pb Sr Sn Sn Sn Sn Sr Sn Sn Sn Sn Sr, ×2, 31.58, +3.6
Pb Sn Sn Sn Sr Sn Sn Pb Pb Sr Sn Sn Sn Sn Sr Pb Sn Sn Sn Sr, ×2, 31.60, +3.5
Pb Sn Sn Sn Sr Pb Sn Sn Pb Sr Pb Sn Sn Sn Sr Sn Sn Sn Sn Sr, Cm, ×1, 31.55, +3.2
Pb Sn Pb Sn Sr Sn Sn Sn Sn Sr Sn Sn Sn Sn Sr Pb Sn Sn Pb Sr, ×2, 31.61, +3.5
Pb Sn Sn Sn Sr Sn Sn Sn Sn Sr Pb Sn Sn Sn Sr Pb Sn Sn Pb Sr, Cm, ×1, 31.57, +3.4
Pb Sn Sn Sn Sr Pb Sn Pb Sn Sr Sn Sn Sn Sn Sr Sn Sn Sn Pb Sr, ×2, 31.59, +3.5
Sr Sn Sn Pb Sn Sr Sn Pb Sn Sn Sr Sn Sn Sn Pb Sr Sn Sn Sn Pb, ×2, 31.66, +3.5
Sr Sn Sn Sn Sn Sr Sn Sn Pb Pb Sr Sn Sn Sn Pb Sr Sn Sn Sn Pb, ×2, 31.63, +2.5
Sr Sn Sn Pb Sn Sr Sn Pb Sn Pb Sr Sn Sn Sn Pb Sr Sn Sn Sn Sn, ×2, 31.66, +3.6
Pb Sn Pb Sn Sr Pb Sn Sn Sn Sr Sn Sn Sn Sn Sr Pb Sn Sn Sn Sr, ×2, 31.57, +3.2
Pb Sn Sn Sn Sr Pb Sn Sn Sn Sr Pb Sn Sn Sn Sr Pb Sn Sn Sn Sr, Cm, ×1, 31.58, +2.5
Pb Sn Sn Sn Sr Pb Sn Sn Sn Sr Sn Sn Pb Sn Sr Sn Sn Sn Pb Sr, ×2, 31.59, +3.5
Sr Sn Sn Pb Sn Sr Sn Sn Sn Pb Sr Sn Pb Sn Pb Sr Sn Sn Sn Sn, ×2, 31.66, +3.6
Sr Sn Pb Sn Pb Sr Sn Sn Sn Pb Sr Sn Sn Sn Sn Sr Sn Sn Sn Pb, ×2, 31.63, +2.6
Sr Sn Pb Sn Sn Sr Sn Sn Sn Pb Sr Sn Sn Sn Pb Sr Sn Sn Pb Sn, ×2, 31.66, +3.5
Sr Sn Pb Sn Sn Sr Sn Sn Sn Sn Sr Sn Sn Sn Pb Sr Sn Sn Pb Pb, ×2, 31.65, +3.5
Sr Sn Pb Sn Pb Sr Sn Sn Sn Sn Sr Sn Sn Sn Pb Sr Sn Sn Sn Pb, ×2, 31.63, +2.6
Pb Sn Sn Sn Sr Sn Sn Sn Sn Sr Pb Sn Sn Sn Sr Pb Sn Pb Sn Sr, ×2, 31.58, +3.5
Pb Sn Sn Sn Sr Pb Sn Sn Sn Sr Sn Sn Pb Pb Sr Sn Sn Sn Sn Sr, ×2, 31.59, +3.5
Sn Sn Sn Sn Sr Pb Sn Pb Sn Sr Pb Sn Sn Sn Sr Pb Sn Sn Sn Sr, ×2, 31.58, +3.5
Pb Sn Sn Pb Sr Pb Sn Sn Sn Sr Pb Sn Sn Sn Sr Sn Sn Sn Sn Sr, Cm, ×1, 31.57, +3.0
Sr Sn Sn Sn Sn Sr Sn Pb Pb Sn Sr Sn Sn Sn Pb Sr Sn Sn Sn Pb, ×2, 31.66, +3.5
Sr Sn Sn Sn Sn Sr Sn Pb Pb Pb Sr Sn Sn Sn Pb Sr Sn Sn Sn Sn, ×2, 31.66, +3.6
Pb Sn Sn Sn Sr Sn Sn Sn Sn Sr Sn Sn Sn Pb Sr Pb Sn Sn Pb Sr, Cm, ×1, 31.59, +3.6
Sr Sn Pb Sn Pb Sr Sn Sn Pb Pb Sr Sn Sn Sn Sn Sr Sn Sn Sn Sn, ×2, 31.66, +3.6
Sr Sn Sn Sn Pb Sr Sn Pb Sn Pb Sr Sn Sn Sn Sn Sr Sn Sn Pb Sn, ×2, 31.66, +3.6
Pb Sn Sn Sn Sr Pb Sn Sn Sn Sr Sn Sn Sn Sn Sr Pb Sn Pb Sn Sr, ×2, 31.56, +3.3
Sr Sn Sn Sn Pb Sr Sn Pb Sn Sn Sr Sn Sn Sn Sn Sr Sn Sn Pb Pb, ×2, 31.66, +3.5
Pb Sn Sn Sn Sr Pb Sn Sn Pb Sr Sn Sn Sn Pb Sr Sn Sn Sn Sn Sr, Cm, ×1, 31.58, +3.6
Pb Sn Sn Sn Sr Pb Sn Sn Pb Sr Sn Sn Sn Sn Sr Sn Sn Sn Pb Sr, Cm, ×1, 31.58, +3.5
Sr Sn Sn Sn Pb Sr Sn Pb Sn Sn Sr Sn Sn Pb Sn Sr Sn Sn Sn Pb, ×2, 31.66, +3.5
Sr Sn Sn Sn Pb Sr Sn Pb Sn Pb Sr Sn Sn Pb Sn Sr Sn Sn Sn Sn, ×2, 31.66, +3.6
Sr Sn Sn Sn Sn Sr Sn Pb Sn Pb Sr Sn Sn Sn Pb Sr Sn Sn Sn Pb, ×2, 31.63, +2.6
Sr Sn Sn Sn Pb Sr Sn Sn Sn Sn Sr Sn Sn Sn Pb Sr Sn Pb Sn Pb, ×2, 31.63, +2.6
Pb Sn Pb Sn Sr Sn Sn Sn Sn Sr Pb Sn Sn Sn Sr Pb Sn Sn Sn Sr, ×2, 31.59, +3.5
Sn Sn Sn Pb Sr Pb Sn Sn Sn Sr Pb Sn Sn Sn Sr Pb Sn Sn Sn Sr, Cm, ×1, 31.58, +3.0
Pb Sn Sn Sn Sr Pb Sn Sn Sn Sr Sn Sn Sn Sn Sr Pb Sn Sn Pb Sr, Cm, ×1, 31.57, +3.0
Sr Sn Sn Sn Pb Sr Sn Sn Sn Sn Sr Sn Pb Pb Sn Sr Sn Sn Sn Pb, ×2, 31.66, +3.5
Sr Sn Sn Sn Pb Sr Sn Sn Sn Pb Sr Sn Pb Pb Sn Sr Sn Sn Sn Sn, ×2, 31.66, +3.5
Sr Sn Pb Pb Pb Sr Sn Sn Sn Pb Sr Sn Sn Sn Sn Sr Sn Sn Sn Sn, ×2, 31.66, +3.6
Pb Sn Sn Sn Sr Pb Sn Sn Sn Sr Pb Sn Pb Sn Sr Sn Sn Sn Sn Sr, ×2, 31.57, +3.2
Pb Sn Sn Sn Sr Sn Sn Sn Sn Sr Sn Sn Sn Pb Sr Pb Sn Pb Sn Sr, ×2, 31.61, +3.5
Sr Sn Sn Sn Pb Sr Sn Sn Sn Pb Sr Sn Sn Pb Pb Sr Sn Sn Sn Sn, ×2, 31.64, +2.5
Sr Sn Sn Sn Pb Sr Sn Sn Sn Pb Sr Sn Sn Sn Sn Sr Sn Sn Pb Pb, ×2, 31.64, +2.5
Sn Sn Sn Pb Sr Pb Sn Sn Pb Sr Pb Sn Sn Sn Sr Sn Sn Sn Sn Sr, Cm, ×1, 31.59, +3.5
Pb Sn Sn Pb Sr Pb Sn Sn Sn Sr Sn Sn Sn Pb Sr Sn Sn Sn Sn Sr, Cm, ×1, 31.59, +3.5
Pb Sn Sn Sn Sr Sn Sn Sn Sn Sr Sn Sn Sn Sn Sr Pb Sn Pb Pb Sr, ×2, 31.60, +3.5
Sr Sn Sn Sn Pb Sr Sn Sn Sn Sn Sr Sn Sn Sn Pb Sr Sn Sn Pb Pb, ×2, 31.63, +2.5
Pb Sn Sn Pb Sr Pb Sn Sn Sn Sr Sn Sn Sn Sn Sr Sn Sn Sn Pb Sr, Cm, ×1, 31.59, +3.6
Sn Sn Sn Sn Sr Pb Sn Sn Pb Sr Pb Sn Sn Sn Sr Pb Sn Sn Sn Sr, Cm, ×1, 31.57, +3.3
Pb Sn Sn Sn Sr Pb Sn Sn Sn Sr Sn Sn Sn Pb Sr Pb Sn Sn Sn Sr, Cm, ×1, 31.57, +3.0
Pb Sn Sn Pb Sr Sn Sn Sn Pb Sr Sn Sn Sn Sn Sr Pb Sn Sn Sn Sr, Cm, ×1, 31.59, +3.6
Sr Sn Pb Sn Sn Sr Sn Sn Sn Pb Sr Sn Sn Sn Pb Sr Sn Sn Sn Pb, ×2, 31.63, +2.5
Pb Sn Sn Sn Sr Sn Sn Sn Pb Sr Sn Sn Sn Sn Sr Pb Sn Sn Pb Sr, Cm, ×1, 31.60, +3.5
Pb Sn Sn Pb Sr Sn Sn Sn Sn Sr Sn Sn Sn Sn Sr Pb Sn Pb Sn Sr, ×2, 31.60, +3.6
Sr Sn Sn Pb Pb Sr Sn Sn Sn Sn Sr Sn Sn Sn Pb Sr Sn Sn Sn Pb, ×2, 31.64, +2.5
Sr Sn Sn Pb Pb Sr Sn Sn Sn Pb Sr Sn Sn Sn Sn Sr Sn Sn Sn Pb, ×2, 31.63, +2.5
Pb Sn Sn Sn Sr Pb Sn Sn Sn Sr Sn Sn Sn Pb Sr Sn Sn Sn Pb Sr, Cm, ×1, 31.59, +3.5
Sn Sn Sn Pb Sr Pb Sn Sn Sn Sr Pb Sn Sn Sn Sr Sn Sn Pb Sn Sr, ×2, 31.60, +3.5
Pb Sn Sn Pb Sr Pb Sn Sn Sn Sr Sn Sn Sn Sn Sr Pb Sn Sn Sn Sr, Cm, ×1, 31.55, +3.2
Pb Sn Sn Sn Sr Sn Sn Sn Pb Sr Sn Sn Sn Pb Sr Pb Sn Sn Sn Sr, Cm, ×1, 31.60, +3.5
Sr Sn Pb Sn Pb Sr Sn Sn Sn Pb Sr Sn Sn Sn Sn Sr Sn Sn Pb Sn, ×2, 31.66, +3.6
Sr Sn Pb Sn Pb Sr Sn Sn Sn Sn Sr Sn Sn Sn Sn Sr Sn Sn Pb Pb, ×2, 31.66, +3.6
Sn Sn Sn Sn Sr Pb Sn Sn Sn Sr Pb Sn Sn Sn Sr Pb Sn Sn Pb Sr, Cm, ×1, 31.58, +3.4
Sn Sn Sn Pb Sr Pb Sn Sn Sn Sr Pb Sn Sn Pb Sr Sn Sn Sn Sn Sr, Cm, ×1, 31.60, +3.5
Sr Sn Sn Sn Pb Sr Sn Sn Pb Pb Sr Sn Sn Sn Pb Sr Sn Sn Sn Sn, ×2, 31.63, +2.5
Sr Sn Sn Pb Pb Sr Sn Pb Sn Sn Sr Sn Sn Sn Sn Sr Sn Sn Sn Pb, ×2, 31.66, +3.5
Pb Sn Sn Pb Sr Sn Sn Sn Sn Sr Sn Sn Sn Pb Sr Pb Sn Sn Sn Sr, Cm, ×1, 31.60, +3.5
Sn Sn Sn Pb Sr Sn Sn Sn Pb Sr Pb Sn Sn Sn Sr Pb Sn Sn Sn Sr, Cm, ×1, 31.61, +3.5
Pb Sn Sn Sn Sr Pb Sn Sn Pb Sr Sn Sn Sn Sn Sr Pb Sn Sn Sn Sr, Cm, ×1, 31.55, +3.1
Sn Sn Sn Sn Sr Pb Sn Sn Sn Sr Pb Sn Sn Pb Sr Pb Sn Sn Sn Sr, Cm, ×1, 31.57, +3.4

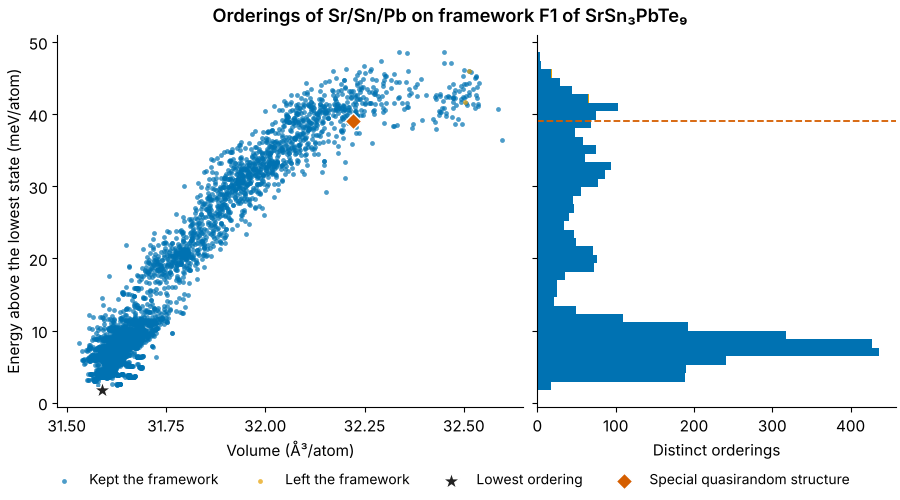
A sample of 3,727 orderings of Sr/Sn/Pb in the 56-atom cell of framework F1, weighted towards low energies, lies from +1.8 to +48.6 meV/atom once relaxed. The special quasirandom structure lies at +39.1. In 2 the atoms left the framework.
